# Growing a film: the amorphous limit and substrates: Li18ScAlCrGa2FeP12, polymorph F1

The nominal charges in Li18ScAlCrGa2FeP12 are Li +1, Sc +3, Al +3, Cr +3, Ga +3, Fe +3 and P -3.

Five copies of S1, of 108 atoms each, were melted in the learned potential at 3200 K, which is superheated and no melting point, and held there for 8 ps. Each liquid was relaxed as it stood, and also cooled from 2400 to 640 K at 55 K/ps and then relaxed.

To melt it, the crystal was expanded and heated in steps. The slowest element's mean square displacement in each step, as the median of the five, and then in each held liquid over its second half:
```
1200 K  0.16 Å²
1600 K  0.32 Å²
2000 K  0.36 Å²
2500 K  4.67 Å²
3200 K  16.07 Å²
in the liquids: 18.2 15.6 32.0 43.5 9.6 Å²
```

Energies in meV/atom at 0 K. Strongest Bragg peak (S1 has 1.00; above 0.5 not counted as a glass). Share of the nominal anions bonded to another one.
```
melt  quench   E - E(S1)  V/V(S1)  Bragg peak  paired anions
   1  at once     +214.3     0.98        0.17           0.61
   2  at once     +201.5     1.03        0.14           0.42
   3  at once     +203.2     0.99        0.15           0.44
   4  at once     +209.4     0.99        0.16           0.42
   5  at once     +201.9     0.98        0.15           0.47
   1  cooled      +127.9     0.98        0.23           0.17
   2  cooled      +167.3     1.00        0.18           0.28
   3  cooled      +132.6     0.98        0.15           0.17
   4  cooled      +140.4     0.96        0.18           0.28
   5  cooled      +144.3     0.99        0.16           0.25
at once: 5 glasses, lowest +201.5, mean +206.1, standard deviation 5.6
cooled: 5 glasses, lowest +127.9, mean +142.5, standard deviation 15.3
```

The samples are small and were cooled in picoseconds, so a real amorphous film would lie lower, and the limit is an upper bound. The standard deviation is between melts, and leaves out the error of the potential. Only lattices were compared, with nothing calculated of the interface or of reactions at it. Matches in large cells often arise by chance. The glasses have more bonds between anions than the crystal, so they aren't quite the same compound in another arrangement.

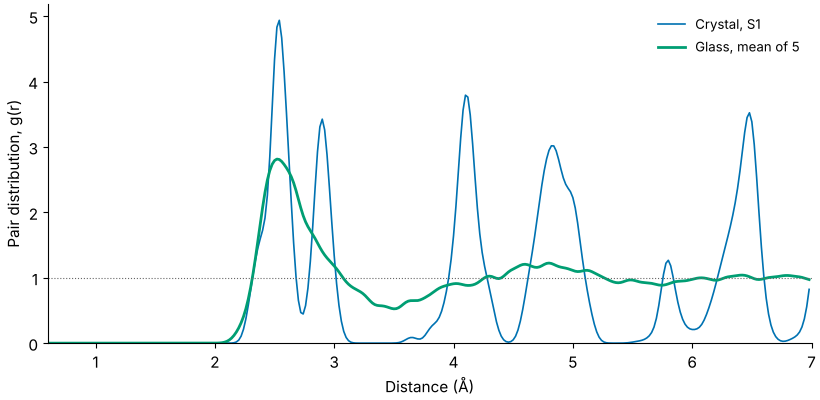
The pair distribution of all atoms in S1 and in the cooled glasses, broadened by 0.05 Å.

Each close polymorph's matches follow. Planes are indexed in the conventional cell on the first line, and a positive strain stretches the film.

```
F1: Ibam, a b c 5.859 11.627 5.770, angles 90.0 90.0 90.0, from DFT, at this ordering's positions with shared sites taken as one
substrate  face        film plane  cells, film:substrate  area (Å²)  film's strains (%)
MgAl2O4    (0 0 1)     (0 1 0)                       1:1       32.5  -1.18 -2.68
TiO2       (1 1 0)     (0 1 1)                       1:2       38.3  +0.73 -0.14
InP        (0 0 1)     (0 1 0)                       1:2       34.7  +2.01 +0.46
MgO        (0 0 1)     (0 1 0)                       1:4       35.1  +2.60 +1.05
Ge         (1 1 0)     (1 0 1)                       1:2       45.2  -2.74 -2.77
GaAs       (1 1 0)     (1 0 1)                       1:2       45.1  -2.82 -2.85
substrates that match: 13 of 29, the first 6 shown
```

Those substrates' conventional cells, in Å, as relaxed in r²SCAN+rVV10:
```
MgAl2O4  Fd-3m     8.064 8.064 8.064
TiO2     P4_2/mnm  4.583 4.583 2.951
InP      F-43m     5.887 5.887 5.887
MgO      Fm-3m     4.187 4.187 4.187
Ge       Fd-3m     5.654 5.654 5.654
GaAs     F-43m     5.649 5.649 5.649
```
